# Optical properties: TiRe6Si2O18, polymorph S1

The nominal charges in TiRe6Si2O18 are Ti +4, Re +4, Si +4 and O -2.

Values are for ordering S1 (P-31m) alone. It stands for 100% of this polymorph's weight at 300 K, which includes any orderings that have no DFT of their own.



### Set-up

The cell has 27 atoms, and these vectors in Å, which fix the axes x, y and z and all fractional coordinates: a₁ = (4.6168, 0.0000, 0.0000); a₂ = (-2.3084, 3.9983, 0.0000); a₃ = (0.0000, 0.0000, 13.9254). The ground state is that of r²SCAN+rVV10 in VASP, at 600 eV on a 6×6×2 mesh, with 218 valence electrons.

```
       N       E                     dE             d eps       ncg     rms          rms(c)
DAV:   1    -0.517178664754E+03   -0.51718E+03   -0.85943E+00  5960   0.220E+01    0.326E+01
DAV:   2    -0.517167882147E+03    0.10783E-01   -0.74496E+00  6264   0.234E+01    0.310E+01
DAV:   3    -0.516752476361E+03    0.41541E+00   -0.56823E-01  6160   0.108E+01    0.287E+01
DAV:   4    -0.516783861737E+03   -0.31385E-01   -0.24436E-01  6520   0.315E+00    0.424E+00
DAV:   5    -0.516772100793E+03    0.11761E-01   -0.33129E-01  6648   0.643E+00    0.417E+00
DAV:   6    -0.516743570082E+03    0.28531E-01   -0.44252E-02  6512   0.253E+00    0.123E+00
DAV:   7    -0.516743946199E+03   -0.37612E-03   -0.58819E-03  6716   0.464E-01    0.635E-01
DAV:   8    -0.516743992430E+03   -0.46231E-04   -0.30137E-04  5984   0.125E-01    0.252E-01
DAV:   9    -0.516743979654E+03    0.12776E-04   -0.91723E-05  5910   0.651E-02    0.159E-01
DAV:  10    -0.516743979929E+03   -0.27488E-06   -0.12254E-05  3322   0.364E-02
   1 F= -.51674398E+03 E0= -.51674398E+03  d E =-.207189E-07
```

Its density was then held while many empty bands were found on other meshes. ε₂ is the sum of the squared dipoles of all the vertical transitions at each energy, integrated by tetrahedra, and ε₁ follows from it by the Kramers–Kronig relation. This treats electrons and holes as independent, so it has no excitons, no local fields and no transitions that need a phonon. These are the optical run's main settings.

```
ENCUT = 600
NBANDS = 196
ISMEAR = -5
SIGMA = 0.03
METAGGA = R2SCAN
LUSE_VDW = True
BPARAM = 11.95
CPARAM = 0.0093
ICHARG = 11
LOPTICS = True
OMEGAMAX = 120
NEDOS = 12001
CSHIFT = 1e-06
```

### Convergence

On the 8×8×3 mesh VASP's real part begins with the static tensor:

```
  frequency dependent      REAL DIELECTRIC FUNCTION (independent particle, no local field effects) density-density
     E(ev)        X           Y           Z          XY          YZ          ZX
    0.000000   25.403775   25.403775    8.224579    0.000000    0.000000   -0.000000
```

On the 11×11×4 mesh VASP's real part begins with the static tensor:

```
  frequency dependent      REAL DIELECTRIC FUNCTION (independent particle, no local field effects) density-density
     E(ev)        X           Y           Z          XY          YZ          ZX
    0.000000   24.760164   24.760164    8.370315   -0.000000    0.000000    0.000000
```

| Mesh | Distinct points | Bands | Complete to (eV) | Least direct gap (eV) | ε₁(0) along x | Along y | Along z | Mean |
| --- | --- | --- | --- | --- | --- | --- | --- | --- |
| 8×8×3 | 25 | 200 | 22.44 | 0.227 | 25.405 | 25.405 | 8.225 | 19.678 |
| 11×11×4 | 58 | 208 | 24.32 | 0.193 | 24.762 | 24.762 | 8.370 | 19.298 |

A run is complete up to its top band's lowest level, measured from the valence top. VASP rounds the number of bands up to suit its processors, so two meshes can have unlike numbers. The finer mesh is the one used from here on. As a check, the static limit was also summed directly from the dipoles at the mesh's points, as ε = 1 + (8π e²/V) Σ w r²/ΔE, where r² is the squared dipole as a mean over x, y and z, with e² = 14.400 eV Å, V = 257.05 Å³ and w each point's weight with its spins. That gives 21.277, against 19.298 from VASP. Up to 20 eV, where both runs are complete, this sum is 23.276 on the coarser mesh and 20.860 on the finer. The table shows how this sum and the oscillator strengths build up with the transitions' energy.

| Up to (eV) | ε₁(0) so far | Electrons' worth of strength |
| --- | --- | --- |
| 1 | 7.554 | 0.28 |
| 2 | 11.785 | 2.13 |
| 3 | 15.961 | 6.94 |
| 4 | 17.253 | 9.68 |
| 5 | 17.782 | 11.67 |
| 6 | 18.197 | 13.98 |
| 7 | 18.470 | 16.17 |
| 8 | 18.905 | 20.77 |
| 10 | 19.760 | 33.48 |
| 12 | 20.142 | 41.89 |
| 14 | 20.387 | 49.55 |
| 16 | 20.554 | 56.54 |
| 18 | 20.705 | 64.69 |
| 20 | 20.860 | 75.05 |
| 22 | 20.983 | 85.21 |
| 24 | 21.088 | 95.42 |
| 26 | 21.151 | 102.78 |
| 28 | 21.183 | 107.13 |
| 30 | 21.198 | 109.47 |
| all | 21.277 | 139.23 |

A complete set of bands would give about the cell's 218 electrons, so 79 are missing, all in transitions above 24.32 eV. One electron's strength at the energy ΔE adds (4π e² ħ²/mV)/ΔE² = 5.36 eV²/ΔE² to the static permittivity. So the permittivity here is too low, by at most 79 × 5.36/24.32² = 0.71, and by less as far as those transitions lie higher.

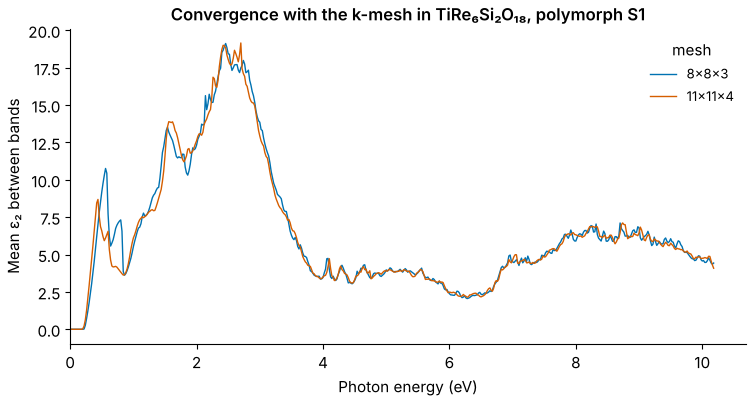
The mean ε₂ of transitions between bands on each k-mesh, as calculated, with no shift and no further smoothing.

### The gap

The band edges were sought on the finer mesh and in a further run at the held density, at Γ and at the band edges' own points. These are VASP's levels in eV round the gap, where the edges and the least direct gap lie.

```
 k-point     1 :       0.0000    0.0000    0.5000
  band No.  band energies     occupation
    108       8.7513      2.00000
    109       9.3651      2.00000
    110       9.5584      0.00000
    111       9.5584      0.00000
```

So r²SCAN+rVV10 has the valence top at (0, 0, 0.5) and the conduction bottom at (0, 0, 0.5), and its gap is 9.5584 − 9.3651 = 0.193 eV. The least direct gap is 0.193 eV, at (0, 0, 0.5).

A semilocal functional tends to make gaps too narrow, so the levels were calculated again in the hybrid HSE06. A gap needs fewer k-points than a spectrum does. It was run at 500 eV on a 5×5×2 mesh, with the band edges' own points added at no weight where the mesh lacks them. r²SCAN was run first with the same settings and no rVV10, to give the starting orbitals and a gap to compare with.

```
 k-point     6 :       0.0000    0.0000    0.5000
  band No.  band energies     occupation
    102       6.8641      2.00000
    103       7.4729      1.99995
    104       7.6481      0.00003
    105       7.6481      0.00003
```

Its gap is 7.6481 − 7.4729 = 0.175 eV, and its least direct gap among these few points 0.175 eV. The hybrid then took these settings and cycles.

```
ENCUT = 500
NBANDS = 120
GGA = PE
LHFCALC = True
HFSCREEN = 0.20787
PRECFOCK = Fast
```

```
       N       E                     dE             d eps       ncg     rms          rms(c)
DAV:   1    -0.287446141659E+03   -0.28745E+03   -0.45746E+00  4536   0.202E+01    0.272E+00
DAV:   2    -0.287443656283E+03    0.24854E-02   -0.75269E-01  4560   0.710E+00    0.207E+00
DAV:   3    -0.287404601661E+03    0.39055E-01   -0.11175E-01  4720   0.394E+00    0.214E+00
DAV:   4    -0.287392414557E+03    0.12187E-01   -0.34132E-02  4720   0.188E+00    0.203E+00
DAV:   5    -0.287386909861E+03    0.55047E-02   -0.12532E-02  4264   0.106E+00    0.181E+00
DAV:   6    -0.287384581642E+03    0.23282E-02   -0.47452E-03  3136   0.679E-01    0.160E+00
DAV:   7    -0.287383743885E+03    0.83776E-03   -0.35766E-03  2296   0.555E-01    0.126E+00
DAV:   8    -0.287383370119E+03    0.37377E-03   -0.12497E-03  1704   0.442E-01    0.106E+00
DAV:   9    -0.287383214375E+03    0.15574E-03   -0.97329E-04  1616   0.458E-01
   1 F= -.28738321E+03 E0= -.28738321E+03  d E =-.117007E-36
```

These are its levels at every point that was run.

```
 k-point     1 :       0.0000    0.0000    0.0000
  band No.  band energies     occupation
    102       6.9211      2.00000
    103       6.9440      2.00000
    104       7.7567      0.00000
    105       7.7567      0.00000
 k-point     2 :       0.2000    0.0000    0.0000
  band No.  band energies     occupation
    102       6.5749      2.00000
    103       6.6660      2.00000
    104       8.1104      0.00000
    105       8.4854      0.00000
 k-point     3 :       0.4000    0.0000    0.0000
  band No.  band energies     occupation
    102       6.1622      2.00000
    103       6.1680      2.00000
    104       8.3438      0.00000
    105       8.8915      0.00000
 k-point     4 :       0.2000    0.2000    0.0000
  band No.  band energies     occupation
    102       6.0247      2.00000
    103       6.2384      2.00000
    104       8.5042      0.00000
    105       8.8132      0.00000
 k-point     5 :       0.4000    0.2000    0.0000
  band No.  band energies     occupation
    102       5.6320      2.00000
    103       5.8265      2.00000
    104       8.7663      0.00000
    105       9.0487      0.00000
 k-point     6 :       0.0000    0.0000    0.5000
  band No.  band energies     occupation
    102       6.4576      2.00000
    103       7.1196      2.00000
    104       7.6825      0.00000
    105       7.6825      0.00000
 k-point     7 :       0.2000    0.0000    0.5000
  band No.  band energies     occupation
    102       6.3832      2.00000
    103       6.6811      2.00000
    104       8.0869      0.00000
    105       8.4936      0.00000
 k-point     8 :       0.4000    0.0000    0.5000
  band No.  band energies     occupation
    102       6.0751      2.00000
    103       6.1797      2.00000
    104       8.3493      0.00000
    105       8.8768      0.00000
 k-point     9 :       0.2000    0.2000    0.5000
  band No.  band energies     occupation
    102       6.0797      2.00000
    103       6.2260      2.00000
    104       8.5201      0.00000
    105       8.8018      0.00000
 k-point    10 :       0.4000    0.2000    0.5000
  band No.  band energies     occupation
    102       5.5645      2.00000
    103       5.8565      2.00000
    104       8.7466      0.00000
    105       9.0547      0.00000
```

The valence top lies at (0, 0, 0.5) and the conduction bottom at (0, 0, 0.5), so the gap is 7.6825 − 7.1196 = 0.563 eV. Among these points the least direct gap is 0.563 eV, at (0, 0, 0.5). At the same settings the hybrid thus changes the gap by +0.388 eV. Those settings, with no rVV10, a lower cutoff and fewer points, take the gap from r²SCAN+rVV10's 0.193 to 0.175 eV, which no error bar here covers. Against the gap of the spectrum's own bands, HSE06's lies 0.5629 − 0.1933 = 0.3696 eV higher. Moving all their empty levels up by that puts their least direct gap at 0.193 + 0.370 = 0.56 eV.

For an error bar both were run again on a 4×4×1 mesh. First r²SCAN, then HSE06:

```
 k-point     5 :       0.0000    0.0000    0.5000
  band No.  band energies     occupation
    102       6.8652      2.00000
    103       7.4737      1.61827
    104       7.6463      0.00000
    105       7.6463      0.00000
```

```
 k-point     5 :       0.0000    0.0000    0.5000
  band No.  band energies     occupation
    102       6.4553      2.00000
    103       7.1149      2.00000
    104       7.6867      0.00000
    105       7.6867      0.00000
```

Filled bands are counted from the number of electrons, so the lower half of each point's levels is filled. VASP prints other occupations for some, since it smears them, and points of no weight don't set its Fermi level.

Here the gaps are 7.6463 − 7.4737 = 0.173 eV and 7.6867 − 7.1149 = 0.572 eV, so the hybrid's change is +0.399 eV. HSE06's gaps on the two meshes differ by |0.5629 − 0.5718| = 0.0089 eV.

Heavy atoms' orbitals make up part of the band edges, so r²SCAN was also run with spinors and spin–orbit coupling, self-consistently on a 3×3×1 mesh with the band edges' own points added. These are the edges without the coupling, and then with it, where each level holds one electron.

```
 k-point     4 :       0.0000    0.0000    0.5000
  band No.  band energies     occupation
    102       6.8686      2.00000
    103       7.4763      1.32502
    104       7.6407      0.00000
    105       7.6407      0.00000
```

```
 k-point     4 :       0.0000    0.0000    0.5000
  band No.  band energies     occupation
    203       7.0629      1.00000
    204       7.0629      1.00000
    205       7.5005      0.19477
    206       7.5006      0.19411
    207       7.5175      0.04826
    208       7.5175      0.04816
    209       7.6952      0.00000
    210       7.6953      0.00000
```

The gap goes from 7.6407 − 7.4763 = 0.164 eV to 7.5175 − 7.5006 = 0.017 eV, a change of -0.147 eV. Added to HSE06's gap, that gives 0.42 eV. The spectrum below leaves the coupling out.

### Which transitions are allowed

A transition's oscillator strength along an axis is f = ΔE |r|² / (ħ²/2m), with r the dipole between its two states, read from VASP's file WAVEDER. It is added up over degenerate levels, for one spin. ħ²/2m is 3.810 eV Å². Here and below, physical constants are CODATA's. V1 is the highest filled band and C1 the lowest empty one. Here a transition counts as allowed if f reaches 0.05 along some axis, as forbidden if it stays under 0.001, and as weak in between. These are the lowest at the points of the further run, among those from at most the 11 highest filled bands to at most the 7 lowest empty ones, with r²SCAN+rVV10's own energies.

At (0, 0, 0.5):

| ΔE (eV) | From | To | r² along x, y, z (Å²) | f along x | f along y | f along z | Kind |
| --- | --- | --- | --- | --- | --- | --- | --- |
| 0.193 | V1 (Re d 62% and O p 35%) | C1+2 (Re d 54%, Ti d 29% and O p 16%) | 104.6684, 104.6446, 0.0000 | 5.3104 | 5.3092 | 0.0000 | allowed |
| 0.807 | V2 (Re d 65% and O p 31%) | C1+2 (Re d 54%, Ti d 29% and O p 16%) | 1.1823, 1.1802, 0.0000 | 0.2505 | 0.2500 | 0.0000 | allowed |
| 0.847 | V3+4 (Re d 68% and O p 29%) | C1+2 (Re d 54%, Ti d 29% and O p 16%) | 6.7033, 6.7058, 1.6839 | 1.4894 | 1.4900 | 0.3741 | allowed |
| 0.917 | V5 (Re d 58% and O p 31%) | C1+2 (Re d 54%, Ti d 29% and O p 16%) | 0.0000, 0.0000, 0.0000 | 0.0000 | 0.0000 | 0.0000 | forbidden |
| 1.011 | V1 (Re d 62% and O p 35%) | C3+4 (Re d 61% and O p 29%) | 1.6122, 1.6122, 0.0000 | 0.4276 | 0.4276 | 0.0000 | allowed |
| 1.120 | V6+7 (Re d 69% and O p 27%) | C1+2 (Re d 54%, Ti d 29% and O p 16%) | 0.5238, 0.5238, 0.4456 | 0.1540 | 0.1540 | 0.1310 | allowed |
| 1.134 | V1 (Re d 62% and O p 35%) | C5+6 (Re d 65% and O p 34%) | 0.0000, 0.0000, 0.0000 | 0.0000 | 0.0000 | 0.0000 | forbidden |
| 1.256 | V8+9 (Re d 69% and O p 20%) | C1+2 (Re d 54%, Ti d 29% and O p 16%) | 0.0000, 0.0000, 0.0000 | 0.0000 | 0.0000 | 0.0000 | forbidden |
| 1.445 | V1 (Re d 62% and O p 35%) | C7 (Re d 83% and O p 14%) | 0.0000, 0.0000, 0.0000 | 0.0000 | 0.0000 | 0.0000 | forbidden |
| 1.624 | V2 (Re d 65% and O p 31%) | C3+4 (Re d 61% and O p 29%) | 1.6556, 1.6553, 0.0000 | 0.7059 | 0.7057 | 0.0000 | allowed |
| 1.664 | V3+4 (Re d 68% and O p 29%) | C3+4 (Re d 61% and O p 29%) | 0.0321, 0.0323, 0.1448 | 0.0140 | 0.0141 | 0.0632 | allowed |
| 1.735 | V5 (Re d 58% and O p 31%) | C3+4 (Re d 61% and O p 29%) | 0.0000, 0.0000, 0.0000 | 0.0000 | 0.0000 | 0.0000 | forbidden |

At Γ:

| ΔE (eV) | From | To | r² along x, y, z (Å²) | f along x | f along y | f along z | Kind |
| --- | --- | --- | --- | --- | --- | --- | --- |
| 0.418 | V1 (Re d 62% and O p 35%) | C1+2 (Re d 49%, Ti d 32% and O p 18%) | 24.9484, 24.9446, 0.0000 | 2.7384 | 2.7380 | 0.0000 | allowed |
| 0.439 | V2 (Re d 60% and O p 34%) | C1+2 (Re d 49%, Ti d 32% and O p 18%) | 0.0000, 0.0000, 0.0000 | 0.0000 | 0.0000 | 0.0000 | forbidden |
| 0.932 | V3+4 (Re d 69% and O p 27%) | C1+2 (Re d 49%, Ti d 32% and O p 18%) | 5.9653, 5.9659, 0.6092 | 1.4585 | 1.4587 | 0.1490 | allowed |
| 0.977 | V1 (Re d 62% and O p 35%) | C3+4 (Re d 70% and O p 29%) | 0.0000, 0.0000, 0.0000 | 0.0000 | 0.0000 | 0.0000 | forbidden |
| 0.998 | V2 (Re d 60% and O p 34%) | C3+4 (Re d 70% and O p 29%) | 5.4662, 5.4657, 0.0000 | 1.4324 | 1.4323 | 0.0000 | allowed |
| 1.185 | V5+6 (Re d 70% and O p 26%) | C1+2 (Re d 49%, Ti d 32% and O p 18%) | 0.0000, 0.0000, 0.0000 | 0.0000 | 0.0000 | 0.0000 | forbidden |
| 1.311 | V7+8 (Re d 68% and O p 21%) | C1+2 (Re d 49%, Ti d 32% and O p 18%) | 0.0000, 0.0000, 0.0000 | 0.0000 | 0.0000 | 0.0000 | forbidden |
| 1.353 | V9 (Re d 68% and O p 19%) | C1+2 (Re d 49%, Ti d 32% and O p 18%) | 0.0000, 0.0000, 0.0000 | 0.0000 | 0.0000 | 0.0000 | forbidden |
| 1.491 | V3+4 (Re d 69% and O p 27%) | C3+4 (Re d 70% and O p 29%) | 0.0000, 0.0000, 0.0000 | 0.0000 | 0.0000 | 0.0000 | forbidden |
| 1.492 | V1 (Re d 62% and O p 35%) | C5+6 (Re d 62% and O p 37%) | 0.0000, 0.0000, 0.0000 | 0.0000 | 0.0000 | 0.0000 | forbidden |
| 1.514 | V2 (Re d 60% and O p 34%) | C5+6 (Re d 62% and O p 37%) | 0.0996, 0.0996, 0.0000 | 0.0396 | 0.0396 | 0.0000 | weak |
| 1.607 | V1 (Re d 62% and O p 35%) | C7 (Re d 83% and O p 14%) | 0.0000, 0.0000, 0.0000 | 0.0000 | 0.0000 | 0.0000 | forbidden |

The lowest transition, at (0, 0, 0.5), goes from Re d 62% and O p 35% to Re d 54%, Ti d 29% and O p 16%. It is allowed, with f = 5.310 along x.

### The spectrum

These are rows of VASP's imaginary part, every 0.1 eV and then every 0.5, on the 11×11×4 mesh, from just under the gap, before any shift.

```
  frequency dependent IMAGINARY DIELECTRIC FUNCTION (independent particle, no local field effects) density-density
     E(ev)      X         Y         Z        XY        YZ        ZX
    0.000000    0.000000    0.000000    0.000000    0.000000    0.000000    0.000000
    0.100000    0.000000    0.000000    0.000000    0.000000    0.000000    0.000000
    0.200000    0.018887    0.018887    0.000069   -0.000000    0.000000    0.000000
    0.300000    4.361830    4.361830    0.021086    0.000000    0.000000   -0.000000
    0.400000   11.159938   11.159938    0.118345    0.000000    0.000000   -0.000000
    0.500000    9.739157    9.739157    0.308337    0.000000    0.000000   -0.000000
    0.600000    9.728453    9.728453    0.606877   -0.000000    0.000000    0.000000
    0.700000    5.931296    5.931296    0.679202    0.000000    0.000000    0.000000
    0.800000    5.369088    5.369088    0.741475    0.000000    0.000000   -0.000000
    0.900000    5.577690    5.577690    0.896741    0.000000    0.000000   -0.000000
    1.000000    8.515036    8.515036    1.340477    0.000000    0.000000   -0.000000
    1.100000   10.213624   10.213624    1.505118    0.000000   -0.000000   -0.000000
    1.200000   10.525207   10.525207    1.739485    0.000000    0.000000    0.000000
    1.300000   10.905668   10.905668    2.191329    0.000000    0.000000   -0.000000
    1.400000   11.818869   11.818869    2.642951    0.000000    0.000000   -0.000000
    1.500000   15.883612   15.883612    2.999206    0.000000    0.000000   -0.000000
    1.600000   18.984943   18.984943    3.504604    0.000000    0.000000    0.000000
    1.700000   17.142400   17.142400    4.172988    0.000000    0.000000   -0.000000
    1.800000   15.072684   15.072684    3.395824    0.000000   -0.000000   -0.000000
    1.900000   15.966988   15.966988    3.372483    0.000000    0.000000    0.000000
    2.000000   17.199288   17.199288    3.405908    0.000000    0.000000   -0.000000
    2.100000   17.994492   17.994492    3.357780    0.000000    0.000000   -0.000000
    2.200000   20.085274   20.085274    3.527292    0.000000    0.000000    0.000000
    2.300000   22.403928   22.403928    3.892123    0.000000    0.000000   -0.000000
    2.400000   26.045300   26.045300    4.266598    0.000000    0.000000    0.000000
    2.500000   24.953875   24.953875    4.222719    0.000000    0.000000    0.000000
    2.600000   26.477755   26.477755    3.692068    0.000000    0.000000    0.000000
    2.700000   28.082328   28.082328    3.167292    0.000000   -0.000000    0.000000
    2.800000   23.051244   23.051244    2.676137    0.000000    0.000000   -0.000000
    2.900000   21.514590   21.514590    2.321610    0.000000    0.000000   -0.000000
    3.000000   18.335047   18.335047    2.205781    0.000000    0.000000    0.000000
    3.100000   16.286057   16.286057    2.128869    0.000000    0.000000    0.000000
    3.200000   13.618125   13.618125    1.970255    0.000000    0.000000    0.000000
    3.300000   11.316400   11.316400    2.210262    0.000000    0.000000    0.000000
    3.400000   10.140214   10.140214    2.733589    0.000000    0.000000   -0.000000
    3.500000    8.680270    8.680270    2.981287   -0.000000    0.000000    0.000000
    3.600000    7.283451    7.283451    2.715954   -0.000000   -0.000000    0.000000
    3.700000    5.824516    5.824516    2.402754    0.000000    0.000000    0.000000
    3.800000    5.216594    5.216594    2.083145    0.000000    0.000000    0.000000
    3.900000    4.465949    4.465949    1.682926    0.000000    0.000000    0.000000
    4.000000    4.313666    4.313666    1.906677    0.000000    0.000000    0.000000
    4.100000    5.701130    5.701130    2.499222    0.000000    0.000000    0.000000
    4.200000    3.576658    3.576658    2.714762    0.000000    0.000000   -0.000000
    4.300000    3.561047    3.561047    4.749074    0.000000    0.000000   -0.000000
    4.400000    2.508134    2.508134    5.277230    0.000000    0.000000    0.000000
    4.500000    2.349016    2.349016    5.247347    0.000000    0.000000    0.000000
    4.600000    2.666432    2.666432    6.045200    0.000000   -0.000000    0.000000
    4.700000    2.753583    2.753583    5.743704    0.000000   -0.000000    0.000000
    4.800000    2.520830    2.520830    5.550568    0.000000    0.000000   -0.000000
    4.900000    2.832867    2.832867    5.568644    0.000000    0.000000   -0.000000
    5.000000    2.917859    2.917859    5.868117    0.000000    0.000000    0.000000
    5.100000    2.958399    2.958399    5.713772   -0.000000    0.000000    0.000000
    5.200000    3.166638    3.166638    5.235538    0.000000    0.000000   -0.000000
    5.300000    3.464166    3.464166    4.913420    0.000000    0.000000    0.000000
    5.400000    3.119516    3.119516    4.605653   -0.000000    0.000000   -0.000000
    5.500000    3.288678    3.288678    4.835909    0.000000    0.000000   -0.000000
    5.600000    3.107354    3.107354    4.634179    0.000000    0.000000    0.000000
    5.700000    3.045960    3.045960    3.768648    0.000000    0.000000   -0.000000
    5.800000    3.024985    3.024985    3.445116    0.000000    0.000000   -0.000000
    5.900000    3.017869    3.017869    3.301367   -0.000000    0.000000    0.000000
    6.000000    2.305678    2.305678    2.889139    0.000000    0.000000    0.000000
    6.100000    2.069759    2.069759    3.166441    0.000000    0.000000   -0.000000
    6.200000    1.967050    1.967050    2.669025    0.000000    0.000000    0.000000
    6.300000    1.822574    1.822574    2.840671    0.000000   -0.000000    0.000000
    6.400000    1.897526    1.897526    3.419378    0.000000    0.000000   -0.000000
    6.500000    1.766531    1.766531    2.951878   -0.000000    0.000000   -0.000000
    6.600000    1.989349    1.989349    3.805454    0.000000    0.000000    0.000000
    6.700000    2.212171    2.212171    3.810752    0.000000    0.000000    0.000000
    6.800000    3.048214    3.048214    5.025797    0.000000    0.000000   -0.000000
    6.900000    3.552995    3.552995    5.439437    0.000000    0.000000    0.000000
    7.000000    3.829648    3.829648    6.267510    0.000000    0.000000    0.000000
    7.100000    3.774855    3.774855    5.618600    0.000000    0.000000    0.000000
    7.200000    4.106965    4.106965    5.851287    0.000000    0.000000   -0.000000
    7.300000    3.926700    3.926700    5.354349    0.000000    0.000000    0.000000
    7.400000    4.059090    4.059090    5.661668    0.000000   -0.000000   -0.000000
    7.500000    4.165343    4.165343    6.095253   -0.000000    0.000000    0.000000
    7.600000    4.673814    4.673814    6.529806    0.000000   -0.000000   -0.000000
    7.700000    4.713585    4.713585    6.190754    0.000000    0.000000    0.000000
    7.800000    5.342984    5.342984    6.896365    0.000000    0.000000   -0.000000
    7.900000    5.989861    5.989861    7.124321    0.000000    0.000000   -0.000000
    8.000000    5.983289    5.983289    7.047032   -0.000000    0.000000    0.000000
    8.100000    5.652408    5.652408    7.088596    0.000000    0.000000    0.000000
    8.200000    6.252126    6.252126    7.648836    0.000000    0.000000    0.000000
    8.300000    6.349343    6.349343    7.653940    0.000000    0.000000    0.000000
    8.400000    6.020123    6.020123    6.512577    0.000000    0.000000    0.000000
    8.500000    5.748774    5.748774    6.831126    0.000000    0.000000   -0.000000
    8.600000    6.130617    6.130617    5.478425    0.000000    0.000000   -0.000000
    8.700000    6.711016    6.711016    5.907176    0.000000    0.000000   -0.000000
    8.800000    6.619444    6.619444    6.348517    0.000000    0.000000   -0.000000
    8.900000    6.189745    6.189745    6.211346    0.000000    0.000000    0.000000
    9.000000    6.308006    6.308006    6.636442    0.000000    0.000000   -0.000000
    9.100000    5.705816    5.705816    6.302785    0.000000    0.000000    0.000000
    9.200000    5.806135    5.806135    6.073983    0.000000   -0.000000   -0.000000
    9.300000    5.738950    5.738950    6.236470    0.000000   -0.000000   -0.000000
    9.400000    5.488162    5.488162    6.127172    0.000000    0.000000   -0.000000
    9.500000    5.779801    5.779801    5.881754   -0.000000    0.000000    0.000000
    9.600000    5.319119    5.319119    5.544689    0.000000    0.000000   -0.000000
    9.700000    5.163155    5.163155    5.353300    0.000000    0.000000    0.000000
    9.800000    5.004910    5.004910    5.202822    0.000000    0.000000   -0.000000
    9.900000    5.116431    5.116431    4.272970    0.000000    0.000000   -0.000000
   10.000000    5.136569    5.136569    3.993431    0.000000   -0.000000    0.000000
   10.100000    5.290802    5.290802    4.092008    0.000000   -0.000000    0.000000
   10.500000    3.694344    3.694344    3.869432   -0.000000    0.000000    0.000000
   11.000000    3.125158    3.125158    3.577651    0.000000   -0.000000   -0.000000
   11.500000    2.503413    2.503413    2.372176   -0.000000    0.000000   -0.000000
   12.000000    2.152665    2.152665    2.497137    0.000000    0.000000    0.000000
   12.500000    2.501863    2.501863    2.676260    0.000000    0.000000    0.000000
   13.000000    2.580849    2.580849    3.083340    0.000000    0.000000    0.000000
   13.500000    2.241082    2.241082    2.365324    0.000000    0.000000    0.000000
   14.000000    1.863163    1.863163    1.964110    0.000000   -0.000000    0.000000
   14.500000    1.879051    1.879051    2.256494    0.000000   -0.000000   -0.000000
   15.000000    1.708532    1.708532    2.152377    0.000000    0.000000   -0.000000
   15.500000    2.117921    2.117921    2.380453    0.000000    0.000000    0.000000
   16.000000    2.088766    2.088766    2.096419    0.000000    0.000000   -0.000000
   16.500000    2.261524    2.261524    2.098403    0.000000    0.000000    0.000000
   17.000000    1.708994    1.708994    1.752183   -0.000000   -0.000000    0.000000
   17.500000    1.794810    1.794810    2.327079    0.000000   -0.000000    0.000000
   18.000000    2.265153    2.265153    2.361049    0.000000    0.000000    0.000000
   18.500000    2.206297    2.206297    2.542221    0.000000    0.000000   -0.000000
   19.000000    2.532288    2.532288    2.347141   -0.000000   -0.000000    0.000000
   19.500000    2.110369    2.110369    2.145092   -0.000000    0.000000   -0.000000
   20.000000    2.258784    2.258784    2.505069    0.000000    0.000000    0.000000
   20.500000    1.942653    1.942653    2.367949   -0.000000   -0.000000   -0.000000
   21.000000    1.965390    1.965390    1.969165    0.000000    0.000000    0.000000
   21.500000    2.072172    2.072172    1.657761    0.000000    0.000000    0.000000
   22.000000    2.194905    2.194905    1.857416    0.000000   -0.000000    0.000000
   22.500000    2.049581    2.049581    1.992401    0.000000    0.000000    0.000000
   23.000000    1.766077    1.766077    2.303099    0.000000   -0.000000   -0.000000
   23.500000    1.657205    1.657205    1.861871    0.000000    0.000000   -0.000000
   24.000000    1.334373    1.334373    1.498786    0.000000   -0.000000   -0.000000
```

Every transition under 30 eV was moved up by the 0.370 eV that brings the gap to HSE06's, with its dipole kept, and ε₁ was found again. That takes the mean static permittivity from 19.30 to 15.69, with principal values from 7.66 to 19.71.

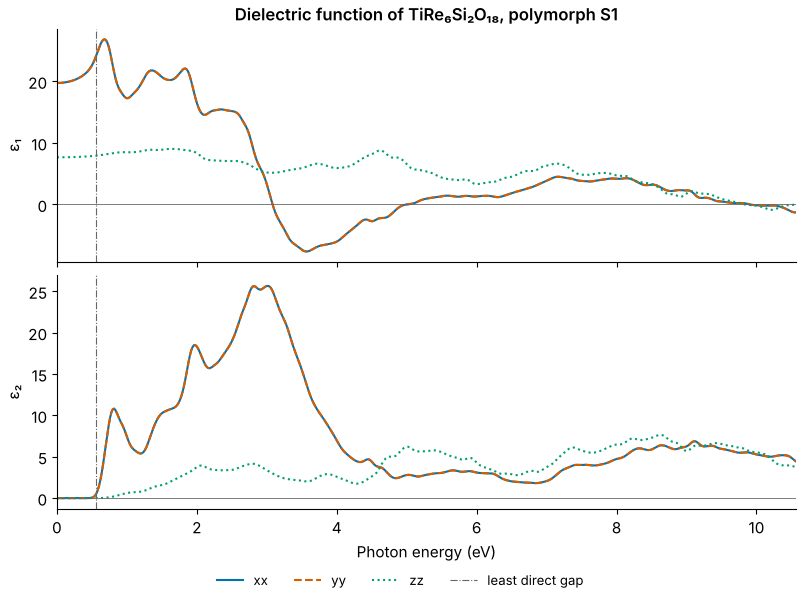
The real (top) and imaginary (bottom) diagonal parts of the dielectric tensor from independent transitions in r²SCAN+rVV10, moved up by 0.37 eV to HSE06's gap, smoothed by 0.05 eV.

The table gives the tensor that results, in the axes above, each value as a mean over 0.02 eV. The complex index is n + ik = √ε, the absorption coefficient is α = 4πk/λ, and the reflectance face on is |(√ε − 1)/(√ε + 1)|². In the table n, k and α are those of the mean of the tensor's diagonal, and R is the mean over its three principal polarisations.

| Energy (eV) | ε₁ xx | ε₁ yy | ε₁ zz | ε₂ xx | ε₂ yy | ε₂ zz | n | k | α (1/µm) | R (%) |
| --- | --- | --- | --- | --- | --- | --- | --- | --- | --- | --- |
| 0.0 | 19.71 | 19.71 | 7.66 | 0.00 | 0.00 | 0.00 | 3.961 | 0.000 | 0.00 | 34.0 |
| 0.1 | 19.78 | 19.78 | 7.67 | 0.00 | 0.00 | 0.00 | 3.968 | 0.000 | 0.00 | 34.0 |
| 0.2 | 20.01 | 20.01 | 7.69 | 0.00 | 0.00 | 0.00 | 3.988 | 0.000 | 0.00 | 34.2 |
| 0.3 | 20.42 | 20.42 | 7.72 | 0.00 | 0.00 | 0.00 | 4.024 | 0.000 | 0.00 | 34.5 |
| 0.4 | 21.12 | 21.12 | 7.78 | 0.00 | 0.00 | 0.00 | 4.083 | 0.000 | 0.00 | 35.0 |
| 0.5 | 22.35 | 22.35 | 7.85 | 0.00 | 0.00 | 0.00 | 4.185 | 0.000 | 0.00 | 35.7 |
| 0.6 | 25.49 | 25.49 | 7.97 | 0.64 | 0.64 | 0.00 | 4.433 | 0.048 | 0.29 | 37.5 |
| 0.7 | 27.49 | 27.49 | 8.14 | 6.35 | 6.35 | 0.04 | 4.610 | 0.461 | 3.27 | 39.0 |
| 0.8 | 22.25 | 22.25 | 8.33 | 12.78 | 12.78 | 0.17 | 4.313 | 0.994 | 8.06 | 38.7 |
| 0.9 | 18.49 | 18.49 | 8.50 | 8.89 | 8.89 | 0.39 | 3.968 | 0.763 | 6.96 | 35.8 |
| 1.0 | 16.27 | 16.27 | 8.47 | 7.11 | 7.11 | 0.68 | 3.756 | 0.661 | 6.70 | 33.9 |
| 1.1 | 18.14 | 18.14 | 8.48 | 5.92 | 5.92 | 0.70 | 3.900 | 0.536 | 5.98 | 34.6 |
| 1.2 | 19.31 | 19.31 | 8.62 | 5.13 | 5.13 | 0.76 | 3.995 | 0.459 | 5.59 | 35.2 |
| 1.3 | 21.83 | 21.83 | 8.91 | 6.40 | 6.40 | 1.04 | 4.222 | 0.546 | 7.20 | 37.1 |
| 1.4 | 21.72 | 21.72 | 8.86 | 8.96 | 8.96 | 1.44 | 4.244 | 0.761 | 10.79 | 37.7 |
| 1.5 | 20.58 | 20.58 | 8.86 | 10.45 | 10.45 | 1.56 | 4.180 | 0.895 | 13.61 | 37.8 |
| 1.6 | 20.19 | 20.19 | 9.05 | 10.71 | 10.71 | 1.89 | 4.165 | 0.933 | 15.13 | 37.9 |
| 1.7 | 20.41 | 20.41 | 9.01 | 10.75 | 10.75 | 2.32 | 4.185 | 0.949 | 16.35 | 38.1 |
| 1.8 | 21.98 | 21.98 | 8.88 | 12.43 | 12.43 | 2.76 | 4.329 | 1.063 | 19.40 | 39.4 |
| 1.9 | 21.63 | 21.63 | 8.77 | 18.16 | 18.16 | 3.13 | 4.422 | 1.487 | 28.64 | 41.5 |
| 2.0 | 16.06 | 16.06 | 8.48 | 18.74 | 18.74 | 3.79 | 4.052 | 1.698 | 34.42 | 40.9 |
| 2.1 | 14.09 | 14.09 | 7.31 | 16.34 | 16.34 | 3.98 | 3.797 | 1.609 | 34.25 | 38.7 |
| 2.2 | 15.50 | 15.50 | 7.26 | 15.52 | 15.52 | 3.42 | 3.868 | 1.485 | 33.12 | 38.2 |
| 2.3 | 15.39 | 15.39 | 7.09 | 16.15 | 16.15 | 3.33 | 3.870 | 1.534 | 35.76 | 38.3 |
| 2.4 | 15.35 | 15.35 | 7.03 | 17.79 | 17.79 | 3.40 | 3.915 | 1.659 | 40.35 | 39.2 |
| 2.5 | 15.29 | 15.29 | 7.02 | 19.02 | 19.02 | 3.40 | 3.949 | 1.749 | 44.33 | 39.9 |
| 2.6 | 15.37 | 15.37 | 7.11 | 20.83 | 20.83 | 3.65 | 4.019 | 1.880 | 49.53 | 41.0 |
| 2.7 | 13.00 | 13.00 | 6.74 | 22.69 | 22.69 | 3.94 | 3.914 | 2.100 | 57.46 | 41.9 |
| 2.8 | 9.18 | 9.18 | 6.11 | 26.37 | 26.37 | 4.22 | 3.796 | 2.501 | 70.97 | 44.0 |
| 2.9 | 6.03 | 6.03 | 5.36 | 24.66 | 24.66 | 3.89 | 3.498 | 2.535 | 74.51 | 43.1 |
| 3.0 | 3.19 | 3.19 | 5.12 | 25.79 | 25.79 | 3.38 | 3.358 | 2.728 | 82.95 | 44.0 |
| 3.1 | -1.26 | -1.26 | 5.11 | 24.47 | 24.47 | 2.86 | 3.013 | 2.865 | 90.03 | 44.8 |
| 3.2 | -3.11 | -3.11 | 5.22 | 22.24 | 22.24 | 2.50 | 2.769 | 2.828 | 91.72 | 44.8 |
| 3.3 | -5.41 | -5.41 | 5.54 | 20.87 | 20.87 | 2.31 | 2.552 | 2.877 | 96.22 | 46.1 |
| 3.4 | -6.39 | -6.39 | 5.79 | 17.68 | 17.68 | 2.15 | 2.279 | 2.743 | 94.52 | 46.2 |
| 3.5 | -7.44 | -7.44 | 5.86 | 15.83 | 15.83 | 2.07 | 2.077 | 2.706 | 95.99 | 47.0 |
| 3.6 | -7.72 | -7.72 | 6.26 | 12.82 | 12.82 | 1.93 | 1.820 | 2.525 | 92.11 | 47.6 |
| 3.7 | -6.93 | -6.93 | 6.70 | 10.95 | 10.95 | 2.36 | 1.739 | 2.325 | 87.20 | 47.2 |
| 3.8 | -6.56 | -6.56 | 6.52 | 9.72 | 9.72 | 2.80 | 1.663 | 2.228 | 85.81 | 47.0 |
| 3.9 | -6.28 | -6.28 | 6.08 | 8.38 | 8.38 | 2.97 | 1.544 | 2.131 | 84.24 | 46.8 |
| 4.0 | -6.06 | -6.06 | 5.87 | 7.04 | 7.04 | 2.57 | 1.387 | 2.001 | 81.14 | 46.9 |
| 4.1 | -5.09 | -5.09 | 5.98 | 5.60 | 5.60 | 2.21 | 1.281 | 1.744 | 72.49 | 45.7 |
| 4.2 | -4.29 | -4.29 | 6.17 | 4.87 | 4.87 | 1.86 | 1.254 | 1.542 | 65.65 | 44.0 |
| 4.3 | -3.30 | -3.30 | 6.97 | 4.36 | 4.36 | 1.70 | 1.341 | 1.295 | 56.45 | 41.3 |
| 4.4 | -2.26 | -2.26 | 7.67 | 4.37 | 4.37 | 2.03 | 1.549 | 1.160 | 51.73 | 37.0 |
| 4.5 | -3.36 | -3.36 | 8.11 | 4.34 | 4.34 | 2.77 | 1.467 | 1.300 | 59.31 | 42.7 |
| 4.6 | -1.99 | -1.99 | 9.07 | 3.78 | 3.78 | 3.07 | 1.677 | 1.056 | 49.23 | 37.2 |
| 4.7 | -2.28 | -2.28 | 8.25 | 3.29 | 3.29 | 4.88 | 1.620 | 1.180 | 56.20 | 39.8 |
| 4.8 | -1.37 | -1.37 | 7.27 | 2.34 | 2.34 | 4.81 | 1.584 | 0.999 | 48.61 | 34.6 |
| 4.9 | -0.31 | -0.31 | 7.63 | 2.47 | 2.47 | 5.76 | 1.816 | 0.981 | 48.74 | 26.3 |
| 5.0 | 0.01 | 0.01 | 6.72 | 2.93 | 2.93 | 6.57 | 1.865 | 1.111 | 56.28 | 25.6 |
| 5.1 | 0.11 | 0.11 | 5.62 | 2.88 | 2.88 | 5.78 | 1.769 | 1.089 | 56.27 | 24.1 |
| 5.2 | 0.77 | 0.77 | 5.68 | 2.61 | 2.61 | 5.77 | 1.843 | 0.993 | 52.36 | 20.2 |
| 5.3 | 0.99 | 0.99 | 5.43 | 2.82 | 2.82 | 5.55 | 1.864 | 1.001 | 53.78 | 20.1 |
| 5.4 | 1.19 | 1.19 | 4.93 | 3.04 | 3.04 | 5.76 | 1.882 | 1.050 | 57.45 | 20.6 |
| 5.5 | 1.34 | 1.34 | 4.31 | 2.97 | 2.97 | 5.54 | 1.845 | 1.037 | 57.83 | 19.7 |
| 5.6 | 1.46 | 1.46 | 4.07 | 3.31 | 3.31 | 5.11 | 1.855 | 1.055 | 59.86 | 20.3 |
| 5.7 | 1.22 | 1.22 | 4.09 | 3.36 | 3.36 | 4.93 | 1.821 | 1.066 | 61.58 | 20.7 |
| 5.8 | 1.38 | 1.38 | 3.98 | 3.08 | 3.08 | 4.41 | 1.791 | 0.982 | 57.74 | 18.8 |
| 5.9 | 1.40 | 1.40 | 4.04 | 3.35 | 3.35 | 5.11 | 1.848 | 1.066 | 63.72 | 20.5 |
| 6.0 | 1.32 | 1.32 | 3.18 | 2.98 | 2.98 | 4.06 | 1.704 | 0.980 | 59.61 | 18.0 |
| 6.1 | 1.40 | 1.40 | 3.53 | 2.98 | 2.98 | 3.79 | 1.729 | 0.940 | 58.12 | 17.6 |
| 6.2 | 1.42 | 1.42 | 3.73 | 3.03 | 3.03 | 3.52 | 1.740 | 0.917 | 57.61 | 17.5 |
| 6.3 | 1.05 | 1.05 | 3.68 | 2.71 | 2.71 | 3.01 | 1.633 | 0.861 | 54.97 | 16.4 |
| 6.4 | 1.47 | 1.47 | 4.40 | 2.21 | 2.21 | 2.94 | 1.720 | 0.714 | 46.29 | 13.9 |
| 6.5 | 1.82 | 1.82 | 4.36 | 1.95 | 1.95 | 2.88 | 1.756 | 0.645 | 42.47 | 12.5 |
| 6.6 | 2.13 | 2.13 | 4.99 | 2.01 | 2.01 | 2.84 | 1.861 | 0.614 | 41.09 | 13.2 |
| 6.7 | 2.55 | 2.55 | 5.49 | 1.87 | 1.87 | 3.15 | 1.967 | 0.585 | 39.71 | 13.7 |
| 6.8 | 2.79 | 2.79 | 5.36 | 1.82 | 1.82 | 3.44 | 1.998 | 0.591 | 40.71 | 14.0 |
| 6.9 | 3.37 | 3.37 | 5.92 | 1.82 | 1.82 | 3.04 | 2.120 | 0.525 | 36.75 | 15.0 |
| 7.0 | 3.83 | 3.83 | 6.15 | 2.10 | 2.10 | 4.02 | 2.232 | 0.614 | 43.57 | 17.1 |
| 7.1 | 4.42 | 4.42 | 6.67 | 2.57 | 2.57 | 4.44 | 2.371 | 0.673 | 48.47 | 19.4 |
| 7.2 | 4.51 | 4.51 | 6.46 | 3.34 | 3.34 | 5.30 | 2.416 | 0.826 | 60.30 | 21.5 |
| 7.3 | 4.31 | 4.31 | 6.30 | 3.65 | 3.65 | 6.17 | 2.416 | 0.929 | 68.72 | 22.5 |
| 7.4 | 4.19 | 4.19 | 5.22 | 4.22 | 4.22 | 6.35 | 2.369 | 1.040 | 77.98 | 23.6 |
| 7.5 | 3.91 | 3.91 | 4.88 | 4.00 | 4.00 | 5.70 | 2.287 | 0.998 | 75.85 | 22.3 |
| 7.6 | 3.71 | 3.71 | 4.73 | 3.96 | 3.96 | 5.44 | 2.243 | 0.992 | 76.41 | 21.9 |
| 7.7 | 3.80 | 3.80 | 5.04 | 3.89 | 3.89 | 5.52 | 2.274 | 0.976 | 76.16 | 21.9 |
| 7.8 | 3.98 | 3.98 | 5.13 | 4.13 | 4.13 | 5.70 | 2.318 | 1.004 | 79.38 | 22.7 |
| 7.9 | 4.26 | 4.26 | 5.05 | 4.29 | 4.29 | 6.15 | 2.367 | 1.038 | 83.13 | 23.6 |
| 8.0 | 4.15 | 4.15 | 4.63 | 4.79 | 4.79 | 6.58 | 2.367 | 1.137 | 92.23 | 24.9 |
| 8.1 | 4.29 | 4.29 | 4.80 | 4.94 | 4.94 | 6.52 | 2.400 | 1.139 | 93.48 | 25.2 |
| 8.2 | 4.24 | 4.24 | 4.45 | 5.68 | 5.68 | 7.37 | 2.438 | 1.280 | 106.35 | 27.4 |
| 8.3 | 3.70 | 3.70 | 3.61 | 6.07 | 6.07 | 6.97 | 2.348 | 1.356 | 114.09 | 28.0 |
| 8.4 | 3.07 | 3.07 | 3.59 | 5.85 | 5.85 | 7.09 | 2.269 | 1.380 | 117.49 | 27.9 |
| 8.5 | 3.25 | 3.25 | 3.39 | 5.74 | 5.74 | 7.20 | 2.275 | 1.369 | 117.96 | 27.7 |
| 8.6 | 3.01 | 3.01 | 2.79 | 6.45 | 6.45 | 7.68 | 2.279 | 1.504 | 131.10 | 29.9 |
| 8.7 | 2.33 | 2.33 | 1.75 | 6.41 | 6.41 | 7.76 | 2.159 | 1.589 | 140.13 | 30.9 |
| 8.8 | 2.15 | 2.15 | 2.00 | 5.92 | 5.92 | 6.71 | 2.077 | 1.488 | 132.74 | 28.9 |
| 8.9 | 2.57 | 2.57 | 1.10 | 6.05 | 6.05 | 6.58 | 2.079 | 1.497 | 135.08 | 29.3 |
| 9.0 | 2.27 | 2.27 | 1.84 | 6.00 | 6.00 | 5.35 | 2.036 | 1.420 | 129.56 | 27.5 |
| 9.1 | 1.98 | 1.98 | 2.37 | 7.31 | 7.31 | 6.55 | 2.177 | 1.621 | 149.47 | 31.5 |
| 9.2 | 0.91 | 0.91 | 1.88 | 6.15 | 6.15 | 6.00 | 1.931 | 1.579 | 147.27 | 30.4 |
| 9.3 | 1.08 | 1.08 | 1.72 | 6.39 | 6.39 | 6.36 | 1.976 | 1.615 | 152.23 | 31.1 |
| 9.4 | 0.59 | 0.59 | 1.31 | 6.62 | 6.62 | 6.97 | 1.952 | 1.726 | 164.40 | 33.3 |
| 9.5 | 0.69 | 0.69 | 1.01 | 5.95 | 5.95 | 6.78 | 1.881 | 1.655 | 159.35 | 31.8 |
| 9.6 | 0.36 | 0.36 | 0.86 | 5.73 | 5.73 | 6.42 | 1.804 | 1.652 | 160.79 | 31.9 |
| 9.7 | 0.15 | 0.15 | 0.26 | 5.51 | 5.51 | 6.26 | 1.725 | 1.670 | 164.20 | 32.4 |
| 9.8 | 0.27 | 0.27 | 0.07 | 5.50 | 5.50 | 6.34 | 1.730 | 1.670 | 165.86 | 32.4 |
| 9.9 | -0.09 | -0.09 | -0.12 | 5.62 | 5.62 | 5.59 | 1.660 | 1.690 | 169.60 | 33.1 |
| 10.0 | -0.10 | -0.10 | -0.17 | 5.26 | 5.26 | 5.60 | 1.620 | 1.659 | 168.13 | 32.6 |
| 10.1 | -0.19 | -0.19 | -0.37 | 5.06 | 5.06 | 5.37 | 1.568 | 1.647 | 168.61 | 32.6 |
| 10.2 | -0.20 | -0.20 | -1.06 | 4.98 | 4.98 | 4.92 | 1.499 | 1.654 | 171.04 | 33.4 |
| 10.3 | -0.15 | -0.15 | -0.64 | 5.21 | 5.21 | 4.06 | 1.503 | 1.604 | 167.49 | 32.2 |
| 10.4 | -0.52 | -0.52 | -0.20 | 5.19 | 5.19 | 3.96 | 1.480 | 1.614 | 170.18 | 32.3 |
| 10.5 | -1.35 | -1.35 | -0.19 | 5.04 | 5.04 | 4.06 | 1.388 | 1.699 | 180.80 | 35.1 |
| 11.0 | -0.75 | -0.75 | 0.11 | 3.38 | 3.38 | 3.93 | 1.251 | 1.424 | 158.75 | 29.9 |
| 11.5 | -0.41 | -0.41 | 0.10 | 3.10 | 3.10 | 3.66 | 1.236 | 1.329 | 154.89 | 27.1 |
| 12.0 | -0.50 | -0.50 | 0.16 | 2.33 | 2.33 | 2.46 | 1.027 | 1.155 | 140.47 | 24.9 |
| 12.5 | 0.37 | 0.37 | 0.80 | 2.37 | 2.37 | 2.95 | 1.251 | 1.026 | 129.96 | 18.4 |
| 13.0 | 0.33 | 0.33 | 0.70 | 2.32 | 2.32 | 2.87 | 1.225 | 1.023 | 134.80 | 18.4 |
| 13.5 | 0.21 | 0.21 | 0.28 | 2.59 | 2.59 | 2.97 | 1.216 | 1.117 | 152.88 | 21.0 |
| 14.0 | -0.07 | -0.07 | 0.21 | 2.13 | 2.13 | 2.54 | 1.071 | 1.060 | 150.40 | 21.0 |
| 14.5 | 0.25 | 0.25 | 0.50 | 1.75 | 1.75 | 1.87 | 1.037 | 0.862 | 126.63 | 15.3 |
| 15.0 | 0.42 | 0.42 | 0.67 | 1.83 | 1.83 | 2.27 | 1.127 | 0.876 | 133.21 | 14.9 |
| 15.5 | 0.79 | 0.79 | 0.66 | 1.73 | 1.73 | 2.07 | 1.169 | 0.787 | 123.66 | 12.2 |
| 16.0 | 0.74 | 0.74 | 0.74 | 2.00 | 2.00 | 2.29 | 1.218 | 0.863 | 139.91 | 14.0 |
| 16.5 | 0.68 | 0.68 | 0.52 | 2.13 | 2.13 | 2.22 | 1.199 | 0.901 | 150.69 | 15.1 |
| 17.0 | 0.49 | 0.49 | 0.51 | 2.01 | 2.01 | 1.60 | 1.103 | 0.849 | 146.32 | 14.2 |
| 17.5 | 0.65 | 0.65 | 1.08 | 1.77 | 1.77 | 1.99 | 1.183 | 0.780 | 138.31 | 12.1 |
| 18.0 | 0.93 | 0.93 | 1.01 | 1.96 | 1.96 | 2.33 | 1.274 | 0.819 | 149.35 | 12.7 |
| 18.5 | 0.74 | 0.74 | 0.92 | 2.39 | 2.39 | 2.44 | 1.291 | 0.931 | 174.61 | 15.6 |
| 19.0 | 0.68 | 0.68 | 0.33 | 2.24 | 2.24 | 2.55 | 1.220 | 0.960 | 184.95 | 16.6 |
| 19.5 | 0.30 | 0.30 | 0.12 | 2.34 | 2.34 | 2.16 | 1.125 | 1.013 | 200.29 | 18.9 |
| 20.0 | 0.24 | 0.24 | 0.44 | 2.05 | 2.05 | 2.29 | 1.110 | 0.960 | 194.54 | 17.4 |
| 20.5 | 0.17 | 0.17 | 0.15 | 2.06 | 2.06 | 2.51 | 1.092 | 1.014 | 210.69 | 19.2 |
| 21.0 | 0.19 | 0.19 | -0.12 | 1.98 | 1.98 | 2.22 | 1.037 | 0.994 | 211.58 | 19.2 |
| 21.5 | 0.14 | 0.14 | -0.29 | 1.93 | 1.93 | 1.75 | 0.966 | 0.969 | 211.15 | 19.9 |
| 22.0 | 0.15 | 0.15 | 0.11 | 2.10 | 2.10 | 1.72 | 1.028 | 0.961 | 214.30 | 18.4 |
| 22.5 | -0.19 | -0.19 | 0.20 | 2.00 | 2.00 | 1.92 | 0.979 | 1.007 | 229.70 | 20.7 |
| 23.0 | -0.23 | -0.23 | 0.10 | 2.16 | 2.16 | 2.17 | 1.011 | 1.068 | 249.07 | 22.1 |
| 23.5 | -0.49 | -0.49 | -0.64 | 1.76 | 1.76 | 2.32 | 0.861 | 1.132 | 269.54 | 27.4 |
| 24.0 | -0.61 | -0.61 | -0.72 | 1.55 | 1.55 | 1.86 | 0.753 | 1.100 | 267.66 | 29.7 |
| 24.5 | -0.41 | -0.41 | -0.71 | 1.35 | 1.35 | 1.45 | 0.694 | 0.995 | 247.08 | 28.0 |

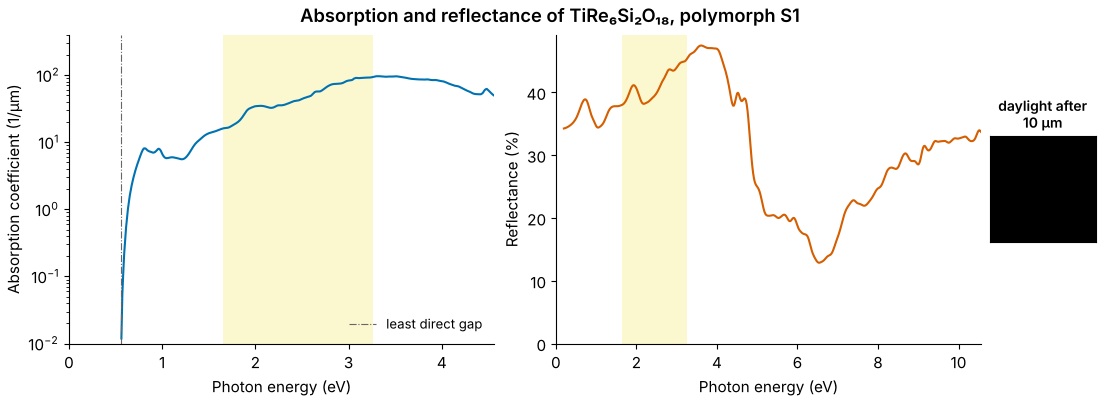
The absorption coefficient of the mean permittivity (left), and the reflectance face on as a mean over polarisations, smoothed by 0.05 eV (middle), moved up by 0.37 eV to HSE06's gap. Yellow marks the visible range. The square is the colour of daylight after 10 µm of the crystal, with no loss to reflection.

Daylight that has passed 10 µm of the crystal has the CIELAB coordinates L* 0, a* 0, b* 0, which is black. With no shift it has L* 0, a* 0, b* 0, which is black. Daylight and the eye are the CIE's standards, D65 and the observer of 1931.

These are the most prominent peaks of the mean ε₂ between bands below 11 eV, after smoothing by 0.1 eV. The shares are those of the transitions within 0.25 eV of each, by the shells on which they start and end.

| Energy (eV) | ε₂ | Largest shares |
| --- | --- | --- |
| 0.86 | 6.33 | Re d → Re d 32%, Re d → Ti d 18% and O p → Re d 18% |
| 2.90 | 18.15 | Re d → Re d 38%, O p → Re d 22% and Re d → O p 11% |
| 8.64 | 6.62 | O p → Re d 46%, O p → O p 15% and O p → Ti d 10% |

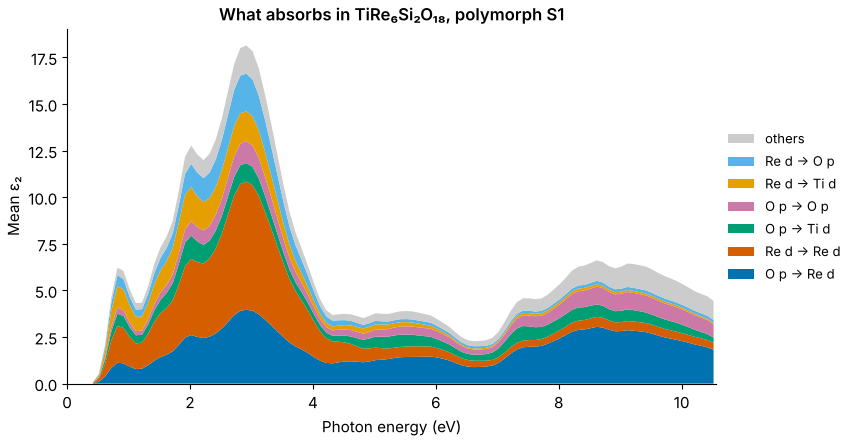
The mean ε₂, moved up by 0.37 eV to HSE06's gap, smoothed by 0.1 eV and split by the shells on which its transitions start and end. The shares are those at the coarser mesh's points, by the states' weights in the atoms' spheres.

### Energy loss and films

A fast electron loses energy in proportion to −Im(1/ε), which peaks at a plasmon, where ε₁ passes through zero. A peak at which ε₁ stays far from zero comes from transitions between bands, and the main plasmon can lie above the range shown. Local fields, which are left out, move such peaks, and transitions above 30 eV count here only by their static part. The curve is highest near the end of its range, and isn't reliable there, since local fields can damp such a rise strongly and the calculated bands are running out.

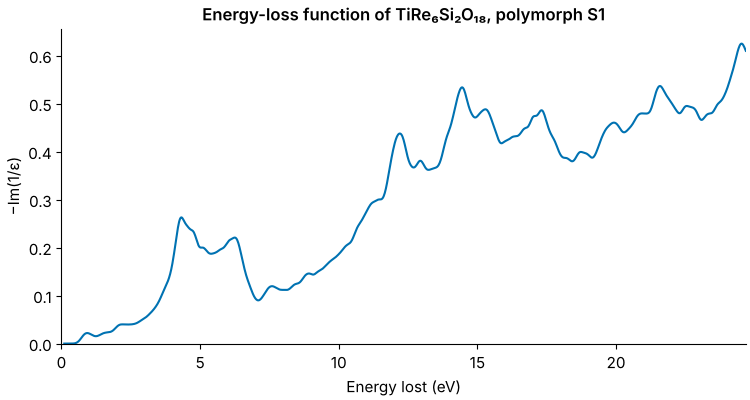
The loss function of the mean permittivity, as fast electrons would see it at small angles, moved up by 0.37 eV to HSE06's gap, smoothed by 0.1 eV.

| Peak (eV) | −Im(1/ε) | ε₁ there | ε₂ there |
| --- | --- | --- | --- |
| 4.32 | 0.26 | 0.31 | 3.41 |
| 12.20 | 0.44 | 0.10 | 2.28 |
| 14.44 | 0.53 | 0.23 | 1.78 |
| 17.32 | 0.49 | 0.59 | 1.81 |
| 21.58 | 0.54 | 0.06 | 1.82 |

A free-standing film of thickness d passes the share |(1 − r²) e^(iδ) / (1 − r² e^(2iδ))|² of the light, with r = (√ε − 1)/(√ε + 1) and δ = 2π √ε d/λ. The table gives it in %, for the mean permittivity.

| Wavelength (nm) | 50 nm | 200 nm | 1000 nm |
| --- | --- | --- | --- |
| 193 | 9.0 | 0.0 | 0.0 |
| 248 | 5.2 | 0.0 | 0.0 |
| 355 | 0.5 | 0.0 | 0.0 |
| 405 | 0.5 | 0.0 | 0.0 |
| 486 | 4.0 | 0.0 | 0.0 |
| 589 | 7.2 | 0.0 | 0.0 |
| 656 | 8.4 | 0.1 | 0.0 |
| 1064 | 20.8 | 10.6 | 0.1 |
| 1550 | 19.1 | 8.1 | 0.0 |
| 2500 | 50.6 | 25.7 | 24.9 |

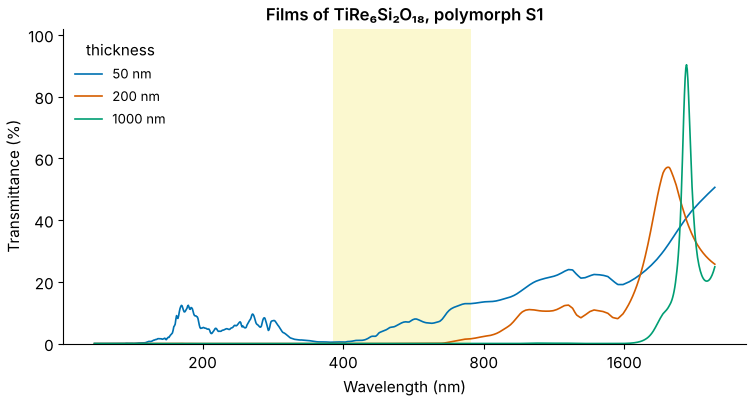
The transmittance of free-standing films of fine grains, with their interference fringes, moved up by 0.37 eV to HSE06's gap. Yellow marks the visible range.

### Refractive index

Under the gap the principal indices are the roots of the tensor's eigenvalues, and the birefringence is the greatest less the least. The lattice's part, which lowers the index in the infrared, is left out.

| Wavelength (nm) | Least | Middle | Greatest | Mean | Birefringence |
| --- | --- | --- | --- | --- | --- |
| 5000 | 2.775 | 4.492 | 4.492 | 3.920 | 1.717 |

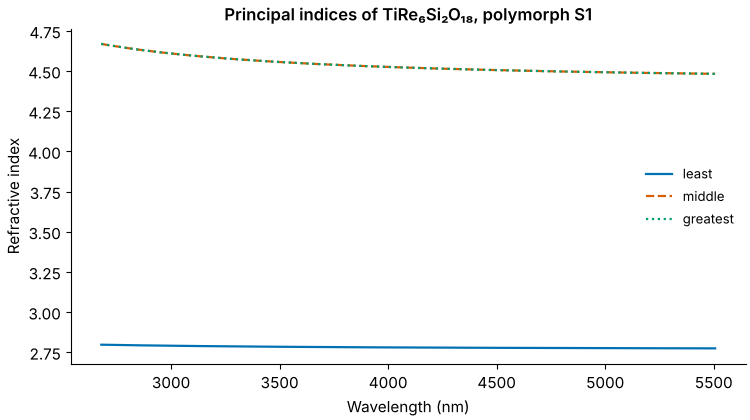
The three principal refractive indices where the crystal doesn't absorb by direct transitions, moved up by 0.37 eV to HSE06's gap. The lattice's part is left out.

### As a solar absorber

A film of thickness d with a mirror behind it absorbs the share 1 − exp(−2αd) of each energy in the standard spectrum AM1.5G (ASTM G173, 1000 W/m²), which gives its short-circuit current J. Its dark current is taken as the emission of a perfect absorber with its gap of 0.5629 eV, without spin–orbit coupling, at 300 K: J₀ = 2πq (kT)³ (x² + 2x + 2) exp(−x)/(h³c²) = 4.97e-05 mA/cm², with q the electron's charge and x the gap over kT. So a weak edge lowers the current, and isn't allowed to raise the open-circuit voltage, V = kT ln(J/J₀ + 1)/q. The efficiency is the greatest power on the diode's curve, J × V × the fill factor, over the sunlight's. All the sunlight above the gap would give 64.2 mA/cm² and 17.6%, which is Shockley and Queisser's limit. Defects, reflection and transport are left out.

| Thickness (nm) | J (mA/cm²) | Share of the light above the gap (%) | V (V) | Fill factor | Efficiency (%) |
| --- | --- | --- | --- | --- | --- |
| 50 | 42.67 | 66 | 0.353 | 0.750 | 11.3 |
| 100 | 52.54 | 82 | 0.359 | 0.752 | 14.2 |
| 200 | 58.96 | 92 | 0.362 | 0.754 | 16.1 |
| 500 | 61.72 | 96 | 0.363 | 0.754 | 16.9 |
| 1000 | 62.27 | 97 | 0.363 | 0.755 | 17.0 |
| 2000 | 62.78 | 98 | 0.363 | 0.755 | 17.2 |
| 5000 | 63.39 | 99 | 0.363 | 0.755 | 17.4 |

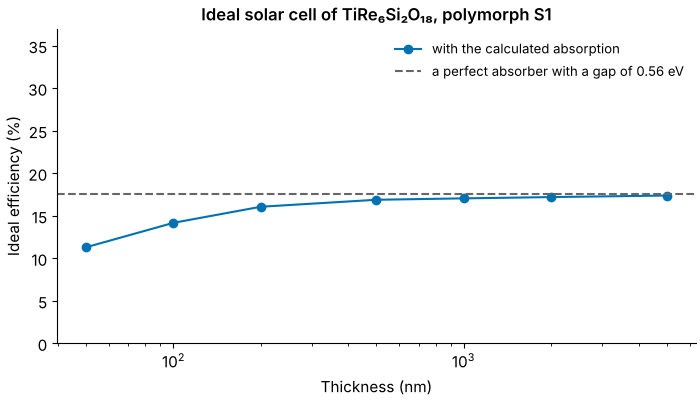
An ideal solar cell's efficiency against the film's thickness, with two passes of the light and a perfect absorber's dark current.

### Error bars

Each value was found again from the coarser mesh's spectrum, and with the gap raised by its own error bar. Its error bar is the root of the sum of the two changes' squares. That covers the sampling of the Brillouin zone alone. The last column has each value with r²SCAN+rVV10's own gap, and so shows how much it hangs on the functional. Neither covers excitons, local fields or the lattice's motion.

|  | Finer mesh | Coarser mesh | Gap raised by its error bar | ± | With no shift |
| --- | --- | --- | --- | --- | --- |
| Mean electronic permittivity after the shift | 15.693 | 16.048 | 15.633 | 0.360 | 19.298 |
| Least principal permittivity | 7.659 | 7.598 | 7.645 | 0.063 | 8.370 |
| Greatest principal permittivity | 19.710 | 20.273 | 19.627 | 0.569 | 24.762 |
| Mean index at 5000 nm | 3.9199 | 3.9578 | 3.9118 | 0.0388 | – |
| Birefringence at 5000 nm without local fields | 1.7170 | 1.7919 | 1.7089 | 0.0753 | – |
| Energy at which absorption first reaches 1 per µm (eV) | 0.632 | 0.655 | 0.642 | 0.024 | 0.304 |
| Absorption 0.5 eV above the least direct gap (1/µm) | 5.81 | 8.36 | 5.87 | 2.55 | 3.64 |
| Absorption 1 eV above the least direct gap (1/µm) | 14.42 | 14.44 | 14.51 | 0.09 | 10.75 |
| Ideal solar efficiency of a 500 nm film (%) | 16.88 | 16.72 | 17.27 | 0.42 | – |
| Ideal solar efficiency of a 2 µm film (%) | 17.20 | 16.99 | 17.53 | 0.40 | – |
| Solar limit of a perfect absorber with the same gap (%) | 17.61 | 17.61 | 17.95 | 0.33 | – |
| Reflectance at 589 nm (%) | 38.59 | 38.38 | 38.81 | 0.30 | 39.75 |

The error bar of HSE06's gaps is the 0.0089 eV between its two meshes, and covers the mesh alone.

### Limits

The shift rests on HSE06. Another hybrid can give another gap, which the error bars don't cover.

Tetrahedra give too little absorption just above a light band's edge, and that converges slowly with the mesh. So the onset may be too high, and any thin film's efficiency too low, by more than their error bars.

Local fields differ between the axes, so they can change the birefringence by far more than its error bar here. A self-consistent response to a field includes them, and this spectrum doesn't.
